# Raman spectra of a single crystal: CuBPbBr7, polymorph S4

The nominal charges in CuBPbBr7 are Cu +2, B +3, Pb +2 and Br -1.

The modes are from r²SCAN+rVV10 with a Hubbard U of 3.57 eV on Cu, and the response to a field from HSE06, in our DFT code. The log of the vibrations tells of the spins and the U.

A single crystal shows a mode's Raman tensor entry by entry. With the laser polarised along i and the analyser along j, a line's area goes as the square of the entry ij, summed over a degenerate mode's partners, times (ν₀ − ν)⁴ (n + 1)/ν, as in a powder. The tensors are those calculated for the Raman spectrum, in the Cartesian axes of the relaxed cell, and are printed in its log.

The largest area is that of the mode at 109 cm⁻¹ (A) in the geometry yy, where the squared entry is 25.3419 Å⁴/amu. With that as 100, at 532 nm and 300 K, the areas are:

| cm⁻¹ | Symmetry | xx | yy | zz | yz | xz | xy |
| --- | --- | --- | --- | --- | --- | --- | --- |
| 5.9 | A | 0.1 | 0.0 | 0.9 | 1.9 | 0.4 | 0.8 |
| 9.9 | A | 0.3 | 0.8 | 1.4 | 1.9 | 0.3 | 0.0 |
| 12.9 | A | 0.2 | 11.1 | 0.2 | 0.1 | 0.1 | 0.9 |
| 13.5 | A | 0.1 | 1.0 | 1.6 | 0.1 | 0.2 | 0.7 |
| 14.9 | A | 0.0 | 17.1 | 0.4 | 1.4 | 0.1 | 0.1 |
| 16.2 | A | 0.0 | 0.5 | 0.0 | 0.4 | 0.0 | 0.5 |
| 16.9 | A | 0.0 | 0.2 | 0.8 | 0.1 | 0.1 | 0.1 |
| 17.9 | A | 0.9 | 8.3 | 0.4 | 0.0 | 0.2 | 0.5 |
| 18.6 | A | 0.0 | 1.6 | 0.1 | 0.0 | 0.1 | 0.0 |
| 19.9 | A | 0.1 | 0.8 | 0.5 | 0.0 | 0.1 | 0.1 |
| 20.2 | A | 0.7 | 14.9 | 1.4 | 0.0 | 0.1 | 0.6 |
| 20.7 | A | 0.1 | 5.0 | 0.0 | 0.2 | 0.0 | 0.1 |
| 22.2 | A | 0.1 | 0.1 | 0.4 | 0.0 | 0.1 | 0.5 |
| 23.5 | A | 0.6 | 1.3 | 0.0 | 0.2 | 0.0 | 1.2 |
| 24.5 | A | 0.1 | 0.4 | 0.1 | 0.2 | 0.1 | 0.4 |
| 24.6 | A | 0.5 | 1.6 | 0.9 | 0.3 | 0.1 | 0.2 |
| 26.0 | A | 0.0 | 1.2 | 0.0 | 0.0 | 0.2 | 0.0 |
| 26.6 | A | 0.2 | 0.0 | 1.8 | 0.0 | 0.0 | 0.3 |
| 27.2 | A | 0.1 | 1.8 | 0.2 | 0.0 | 0.3 | 0.0 |
| 27.7 | A | 0.6 | 3.1 | 1.4 | 0.0 | 0.4 | 0.0 |
| 28.5 | A | 0.7 | 3.5 | 2.6 | 0.4 | 0.0 | 0.0 |
| 29.2 | A | 0.0 | 0.0 | 0.8 | 0.0 | 0.2 | 0.1 |
| 30.0 | A | 0.1 | 3.2 | 0.9 | 0.2 | 0.2 | 1.2 |
| 30.4 | A | 0.5 | 0.0 | 0.0 | 0.0 | 0.4 | 2.0 |
| 31.4 | A | 0.0 | 1.9 | 0.2 | 0.1 | 0.1 | 0.6 |
| 32.0 | A | 0.1 | 1.8 | 2.4 | 0.0 | 0.0 | 0.2 |
| 32.7 | A | 0.2 | 0.0 | 0.7 | 0.0 | 0.1 | 0.1 |
| 33.6 | A | 0.0 | 0.4 | 1.6 | 0.1 | 0.7 | 0.0 |
| 34.0 | A | 0.0 | 1.3 | 16.3 | 0.2 | 0.3 | 0.0 |
| 34.7 | A | 1.1 | 2.3 | 0.2 | 0.1 | 0.0 | 0.8 |
| 35.2 | A | 0.0 | 0.3 | 0.1 | 0.0 | 0.0 | 0.3 |
| 36.1 | A | 0.0 | 0.0 | 0.4 | 0.1 | 0.0 | 1.1 |
| 36.6 | A | 0.1 | 0.1 | 0.1 | 0.0 | 0.5 | 1.0 |
| 37.7 | A | 0.0 | 0.2 | 0.4 | 0.0 | 0.0 | 0.1 |
| 38.3 | A | 0.1 | 0.0 | 0.4 | 0.0 | 0.1 | 0.0 |
| 38.7 | A | 0.0 | 4.1 | 3.4 | 0.0 | 0.0 | 0.1 |
| 39.3 | A | 0.0 | 0.0 | 0.3 | 0.0 | 0.0 | 0.0 |
| 39.9 | A | 0.0 | 0.1 | 2.0 | 0.1 | 0.1 | 0.5 |
| 40.4 | A | 0.0 | 0.0 | 0.0 | 0.2 | 0.6 | 1.1 |
| 41.5 | A | 0.4 | 0.7 | 0.0 | 0.1 | 0.1 | 1.3 |
| 42.7 | A | 0.1 | 0.5 | 1.3 | 0.1 | 0.1 | 0.7 |
| 43.7 | A | 0.1 | 0.0 | 0.0 | 0.0 | 0.0 | 0.0 |
| 44.1 | A | 0.6 | 0.6 | 0.8 | 0.2 | 0.1 | 0.2 |
| 45.4 | A | 2.0 | 0.6 | 2.0 | 0.1 | 0.4 | 0.6 |
| 46.5 | A | 1.1 | 0.9 | 0.2 | 0.6 | 0.3 | 0.0 |
| 47.4 | A | 0.5 | 0.0 | 0.7 | 0.0 | 0.3 | 0.6 |
| 47.5 | A | 0.5 | 0.3 | 0.1 | 0.9 | 0.0 | 0.0 |
| 48.0 | A | 2.6 | 1.2 | 0.2 | 0.9 | 0.0 | 0.4 |
| 48.8 | A | 0.3 | 0.1 | 3.3 | 0.0 | 0.0 | 0.1 |
| 49.1 | A | 2.2 | 1.3 | 2.5 | 0.4 | 0.1 | 0.0 |
| 49.6 | A | 0.4 | 0.1 | 0.9 | 0.0 | 0.1 | 0.0 |
| 50.0 | A | 0.3 | 0.0 | 1.1 | 0.0 | 0.0 | 0.3 |
| 50.5 | A | 0.3 | 0.3 | 2.9 | 0.1 | 0.2 | 0.0 |
| 51.8 | A | 0.0 | 0.1 | 0.1 | 0.5 | 0.0 | 0.0 |
| 52.3 | A | 0.0 | 0.5 | 0.0 | 0.0 | 0.1 | 0.2 |
| 52.6 | A | 3.3 | 2.1 | 4.9 | 0.5 | 0.3 | 0.0 |
| 53.4 | A | 0.0 | 1.4 | 4.3 | 1.8 | 0.0 | 0.1 |
| 54.0 | A | 0.7 | 0.0 | 4.0 | 0.6 | 0.0 | 0.4 |
| 55.2 | A | 1.9 | 1.0 | 2.4 | 0.2 | 0.0 | 0.5 |
| 56.5 | A | 0.1 | 2.4 | 2.5 | 0.9 | 0.1 | 0.5 |
| 57.0 | A | 0.0 | 1.4 | 0.0 | 0.3 | 0.0 | 0.1 |
| 58.2 | A | 4.4 | 0.2 | 7.2 | 0.4 | 0.0 | 1.2 |
| 59.1 | A | 2.3 | 0.0 | 1.8 | 0.1 | 0.2 | 0.5 |
| 60.0 | A | 4.7 | 0.2 | 6.7 | 0.0 | 0.0 | 0.5 |
| 61.7 | A | 5.7 | 0.0 | 5.8 | 0.2 | 0.1 | 1.4 |
| 61.8 | A | 3.2 | 0.0 | 3.5 | 0.1 | 0.0 | 0.9 |
| 62.5 | A | 4.8 | 0.2 | 5.0 | 0.0 | 0.7 | 1.5 |
| 63.4 | A | 0.0 | 0.0 | 0.0 | 0.0 | 0.0 | 0.0 |
| 63.4 | A | 1.0 | 0.0 | 0.9 | 0.0 | 0.2 | 0.1 |
| 64.1 | A | 0.1 | 0.0 | 0.2 | 0.0 | 0.1 | 0.1 |
| 64.9 | A | 0.0 | 0.0 | 0.0 | 0.0 | 0.0 | 0.0 |
| 65.3 | A | 0.0 | 0.0 | 0.0 | 0.0 | 0.0 | 0.0 |
| 66.4 | A | 0.1 | 0.3 | 0.1 | 0.9 | 0.1 | 0.0 |
| 67.0 | A | 1.7 | 0.7 | 0.9 | 4.0 | 0.0 | 0.0 |
| 67.8 | A | 4.4 | 1.8 | 2.8 | 7.2 | 0.1 | 0.0 |
| 69.1 | A | 0.0 | 0.0 | 0.1 | 0.0 | 0.0 | 0.0 |
| 70.0 | A | 0.1 | 0.0 | 0.4 | 0.0 | 0.1 | 0.1 |
| 70.1 | A | 0.0 | 0.2 | 0.7 | 0.5 | 0.0 | 0.3 |
| 71.2 | A | 0.1 | 0.0 | 0.4 | 0.0 | 0.0 | 0.0 |
| 73.5 | A | 0.1 | 0.0 | 0.1 | 0.0 | 0.1 | 0.0 |
| 73.8 | A | 0.0 | 0.1 | 0.0 | 0.3 | 6.3 | 0.3 |
| 74.1 | A | 0.0 | 0.3 | 0.0 | 0.0 | 0.0 | 0.1 |
| 74.1 | A | 0.0 | 0.1 | 0.0 | 0.0 | 0.6 | 0.0 |
| 74.6 | A | 0.0 | 0.0 | 0.0 | 0.1 | 1.4 | 0.1 |
| 77.2 | A | 0.1 | 0.0 | 0.1 | 0.0 | 0.0 | 0.0 |
| 77.7 | A | 0.0 | 0.0 | 0.2 | 0.0 | 0.0 | 0.0 |
| 79.0 | A | 0.0 | 0.0 | 0.0 | 0.0 | 0.0 | 0.0 |
| 79.5 | A | 0.1 | 0.1 | 0.0 | 0.0 | 0.0 | 0.0 |
| 80.5 | A | 0.0 | 0.1 | 0.1 | 0.0 | 0.0 | 0.1 |
| 83.2 | A | 0.0 | 0.0 | 0.0 | 0.0 | 0.0 | 0.0 |
| 97.6 | A | 0.1 | 0.7 | 0.0 | 0.1 | 0.0 | 0.0 |
| 97.7 | A | 0.2 | 0.5 | 0.0 | 0.0 | 0.0 | 0.0 |
| 100.0 | A | 7.1 | 1.0 | 0.0 | 0.6 | 0.0 | 0.0 |
| 102.7 | A | 0.1 | 0.1 | 0.0 | 0.0 | 0.0 | 0.0 |
| 102.9 | A | 0.0 | 0.0 | 0.0 | 0.0 | 0.0 | 0.0 |
| 106.4 | A | 0.1 | 0.1 | 0.1 | 0.0 | 0.0 | 0.1 |
| 108.7 | A | 0.1 | 100.0 | 3.7 | 8.5 | 0.0 | 0.2 |
| 109.6 | A | 2.4 | 2.2 | 0.0 | 11.9 | 2.6 | 1.5 |
| 112.7 | A | 0.0 | 0.5 | 0.0 | 0.0 | 0.0 | 0.0 |
| 113.1 | A | 0.0 | 0.4 | 0.0 | 0.0 | 0.0 | 0.0 |
| 113.7 | A | 0.0 | 0.2 | 0.0 | 0.1 | 0.0 | 0.0 |
| 113.8 | A | 0.0 | 0.1 | 0.0 | 0.0 | 0.0 | 0.0 |
| 114.1 | A | 0.0 | 0.0 | 0.0 | 0.0 | 0.0 | 0.0 |
| 114.3 | A | 0.1 | 0.4 | 0.0 | 0.0 | 0.0 | 0.1 |
| 114.5 | A | 0.0 | 0.3 | 0.0 | 0.0 | 0.0 | 0.0 |
| 114.6 | A | 0.0 | 0.7 | 0.0 | 0.1 | 0.0 | 0.0 |
| 115.2 | A | 0.0 | 0.1 | 0.0 | 0.0 | 0.0 | 0.0 |
| 115.3 | A | 0.0 | 0.1 | 0.0 | 0.2 | 0.0 | 0.0 |
| 118.4 | A | 0.0 | 0.0 | 0.0 | 0.0 | 0.0 | 0.0 |
| 120.2 | A | 0.1 | 0.0 | 0.0 | 0.4 | 0.0 | 0.0 |
| 123.7 | A | 0.0 | 0.0 | 0.0 | 0.0 | 0.0 | 0.0 |
| 126.2 | A | 0.0 | 0.0 | 0.0 | 0.0 | 0.0 | 0.0 |
| 127.2 | A | 0.0 | 0.0 | 0.1 | 0.0 | 0.0 | 0.0 |
| 127.7 | A | 0.0 | 0.0 | 0.0 | 0.0 | 0.0 | 0.0 |
| 128.1 | A | 0.0 | 0.0 | 0.0 | 0.0 | 0.0 | 0.0 |
| 138.2 | A | 0.0 | 0.0 | 0.0 | 0.0 | 0.0 | 0.0 |
| 138.7 | A | 0.0 | 0.0 | 0.0 | 0.0 | 0.0 | 0.0 |
| 147.9 | A | 0.0 | 0.0 | 0.0 | 0.0 | 0.0 | 0.0 |
| 148.3 | A | 0.0 | 0.0 | 0.0 | 0.0 | 0.0 | 0.0 |
| 150.8 | A | 0.0 | 0.1 | 0.3 | 0.3 | 0.0 | 0.0 |
| 151.5 | A | 0.0 | 0.0 | 0.2 | 0.3 | 0.0 | 0.0 |
| 152.0 | A | 0.0 | 0.0 | 0.1 | 0.4 | 0.0 | 0.3 |
| 152.3 | A | 0.0 | 0.3 | 1.0 | 1.0 | 0.0 | 0.1 |
| 153.0 | A | 0.0 | 0.0 | 0.1 | 0.1 | 0.0 | 0.0 |
| 153.6 | A | 0.0 | 0.0 | 0.1 | 1.3 | 0.1 | 0.0 |
| 154.2 | A | 0.0 | 0.3 | 0.4 | 0.1 | 0.0 | 0.0 |
| 154.6 | A | 0.1 | 0.1 | 0.0 | 0.0 | 0.2 | 0.0 |
| 154.9 | A | 0.0 | 0.5 | 0.0 | 0.5 | 0.0 | 0.0 |
| 155.5 | A | 0.0 | 0.5 | 0.6 | 0.1 | 0.0 | 0.0 |
| 156.0 | A | 0.2 | 0.0 | 0.8 | 0.1 | 0.1 | 0.0 |
| 156.3 | A | 0.1 | 0.6 | 1.8 | 0.4 | 0.0 | 0.0 |
| 156.9 | A | 4.3 | 3.5 | 7.8 | 1.4 | 0.0 | 0.0 |
| 157.3 | A | 0.3 | 0.0 | 2.8 | 0.1 | 0.0 | 0.0 |
| 159.1 | A | 0.0 | 0.0 | 0.1 | 0.0 | 0.0 | 0.0 |
| 159.4 | A | 0.0 | 0.0 | 0.0 | 0.0 | 0.0 | 0.0 |
| 168.5 | A | 0.0 | 0.0 | 0.1 | 0.0 | 0.0 | 0.1 |
| 169.9 | A | 0.1 | 0.5 | 0.2 | 0.0 | 0.0 | 0.1 |
| 170.9 | A | 0.0 | 0.0 | 0.1 | 0.1 | 0.0 | 0.0 |
| 172.3 | A | 0.1 | 1.0 | 0.0 | 0.0 | 0.0 | 0.1 |
| 175.5 | A | 4.1 | 4.1 | 42.8 | 0.8 | 1.8 | 0.0 |
| 179.7 | A | 0.0 | 1.5 | 0.5 | 0.0 | 0.0 | 0.6 |
| 226.0 | A | 0.0 | 0.0 | 0.0 | 0.0 | 0.0 | 0.0 |
| 227.7 | A | 0.0 | 0.0 | 0.1 | 0.0 | 0.0 | 0.0 |
| 229.2 | A | 0.0 | 0.0 | 0.0 | 0.0 | 0.0 | 0.0 |
| 231.6 | A | 0.0 | 0.0 | 0.0 | 0.0 | 0.0 | 0.0 |
| 237.6 | A | 0.0 | 0.0 | 0.0 | 0.0 | 0.0 | 0.0 |
| 240.9 | A | 0.0 | 0.3 | 0.0 | 0.0 | 0.0 | 0.1 |
| 246.1 | A | 0.0 | 0.1 | 0.0 | 0.0 | 0.0 | 0.0 |
| 246.7 | A | 0.0 | 0.3 | 0.0 | 0.0 | 0.0 | 0.1 |
| 249.8 | A | 0.0 | 0.0 | 0.0 | 0.0 | 0.0 | 0.0 |
| 250.3 | A | 0.0 | 0.1 | 0.0 | 0.0 | 0.0 | 0.0 |
| 251.8 | A | 0.0 | 0.0 | 0.1 | 0.1 | 0.0 | 0.0 |
| 253.7 | A | 0.0 | 0.0 | 0.0 | 0.0 | 0.0 | 0.0 |
| 276.2 | A | 0.3 | 1.0 | 1.3 | 0.0 | 0.0 | 0.0 |
| 277.5 | A | 0.2 | 0.8 | 0.9 | 0.0 | 0.0 | 0.0 |
| 277.5 | A | 0.0 | 0.3 | 0.4 | 0.0 | 0.0 | 0.0 |
| 277.6 | A | 0.1 | 0.3 | 0.7 | 0.0 | 0.1 | 0.0 |
| 278.1 | A | 1.0 | 4.8 | 6.5 | 0.0 | 0.1 | 0.0 |
| 278.1 | A | 0.4 | 1.6 | 2.3 | 0.0 | 0.0 | 0.0 |
| 363.5 | A | 0.0 | 0.0 | 0.0 | 0.0 | 0.0 | 0.0 |
| 364.1 | A | 0.3 | 0.0 | 0.0 | 0.0 | 0.0 | 0.0 |
| 364.7 | A | 0.0 | 0.0 | 0.0 | 0.0 | 0.0 | 0.0 |
| 364.8 | A | 0.0 | 0.0 | 0.0 | 0.0 | 0.0 | 0.0 |
| 365.5 | A | 0.5 | 0.0 | 0.1 | 0.0 | 0.0 | 0.0 |
| 367.4 | A | 0.3 | 0.0 | 0.0 | 0.0 | 0.0 | 0.0 |
| 780.4 | A | 0.0 | 0.0 | 0.0 | 0.0 | 0.0 | 0.0 |
| 783.2 | A | 0.0 | 0.0 | 0.0 | 0.0 | 0.0 | 0.0 |
| 784.6 | A | 0.0 | 0.0 | 0.0 | 0.0 | 0.0 | 0.0 |
| 786.3 | A | 0.0 | 0.0 | 0.0 | 0.0 | 0.0 | 0.0 |
| 787.5 | A | 0.0 | 0.0 | 0.0 | 0.0 | 0.0 | 0.0 |
| 794.0 | A | 0.0 | 0.0 | 0.0 | 0.6 | 0.0 | 0.0 |
| 818.3 | A | 0.0 | 0.0 | 0.0 | 0.0 | 0.0 | 0.0 |
| 826.8 | A | 0.2 | 0.1 | 0.6 | 0.0 | 0.0 | 0.0 |
| 827.7 | A | 0.0 | 0.0 | 0.1 | 0.0 | 0.0 | 0.0 |
| 829.2 | A | 0.0 | 0.0 | 0.0 | 0.0 | 0.1 | 0.0 |
| 830.5 | A | 0.0 | 0.0 | 0.2 | 0.0 | 0.0 | 0.0 |
| 832.4 | A | 0.0 | 0.0 | 0.0 | 0.0 | 0.1 | 0.0 |

The polar modes' values are for transverse waves, and a geometry that makes a longitudinal or an oblique wave would shift them.

The Raman tensors are static ones, which hold for a laser well below the crystal's electronic transitions. On its k-mesh, r²SCAN+rVV10+U gives a gap of 0.67 eV and a smallest direct gap of 0.83 eV. The HSE06 run for the field gives a gap of 1.74 eV on its own mesh. The laser's 2.33 eV is above every gap calculated here, so the crystal is likely to absorb the light and scatter it resonantly.

These gaps are only a guide to where absorption starts, since semilocal functionals tend to make gaps too small, a k-mesh can miss the band edges, and excitons are left out. The modes' frequencies and symmetries don't depend on the laser, but the strengths are those of scattering far from resonance, and a spectrum measured with this laser may have different ones.

A band gap doesn't give the energies of any transitions within the d shell of Cu, which can lie below it. One near the laser's energy could change the lines' strengths.

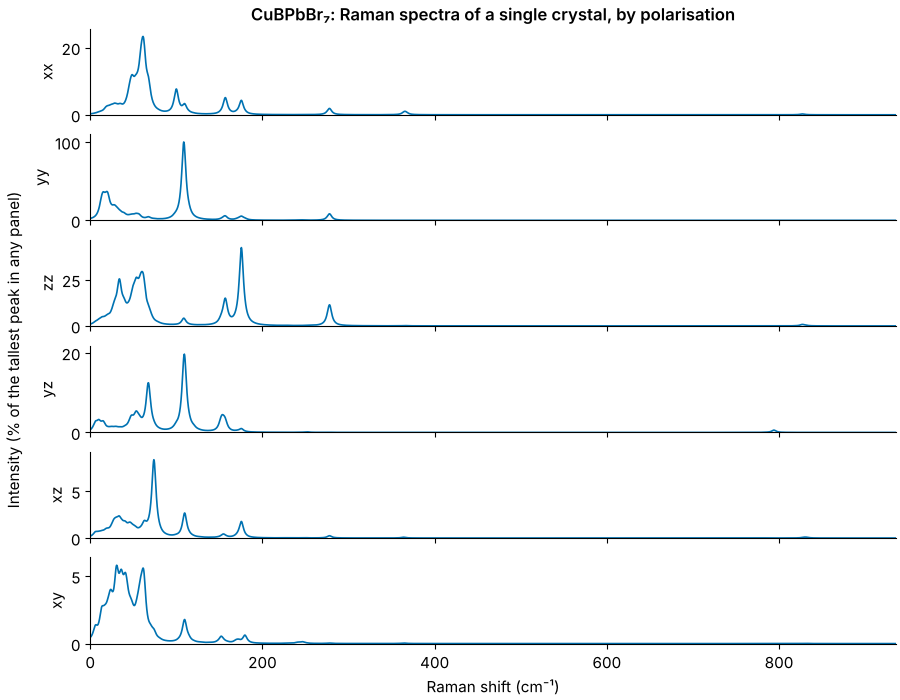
The Raman spectra of a single crystal of polymorph S4 of CuBPbBr7 at 532 nm and 300 K, with resonance left out. Each panel's two letters are the Cartesian axes along which the incoming and the scattered light are polarised, and each has its own scale. Lines are drawn 6 cm⁻¹ wide.
